# Inelastic neutron scattering: TiSi3PbSe9, polymorph S35

The nominal charges in TiSi3PbSe9 are Ti +4, Si +4, Pb +2 and Se -2.

The phonons here are calculated in the learned interatomic potential that was used for the structure search.

A neutron that creates a phonon loses that phonon's energy, so the scattering at each momentum transfer Q maps the spectrum. For one mode of angular frequency ω and eigenvector e, the strength is |Σ b·exp(−Q·U·Q/2)·(Q·e)/√m|²·(n + 1)·ħ/(2ω). Σ runs over the primitive cell's N atoms, b is the natural element's coherent scattering length in pymatgen's table, U the atom's mean square displacement, m its mass and n the mode's occupation. The dynamical matrix is taken at Q with the atoms' positions in its phases, so e already holds the phase factor through which the atoms interfere. S(Q, E) is the sum of the strengths in an energy bin, averaged over the directions of Q, and divided by N and by the bin's width. Modes under 0.1 THz are left out.

## Polymorph S35

The phonons are the learned potential's, from a supercell of 1680 atoms. In each of 40 shells of Q, 0.25 1/Å thick, 100 vectors were drawn at random. The table gives S(Q, E) in thousandths of fm² per meV and atom, averaged over ranges of Q in 1/Å. Empty rows are skipped. Below the optical modes the scattering comes from few of the vectors, and is the least sure. Warming fills the low modes, but its thermal factor also weakens every one-phonon line, so the warm spectrum can lie under the cold one at high energies.

| Energy (meV) | 20 K, Q 0 to 2 | 20 K, Q 2 to 4 | 20 K, Q 4 to 6 | 20 K, Q 6 to 8 | 20 K, Q 8 to 10 | 300 K, Q 2 to 10 |
| --- | --- | --- | --- | --- | --- | --- |
| 0.0 to 1.6 | 1.2 | 25.3 | 71.4 | 111.9 | 190.1 | 512.6 |
| 1.6 to 3.3 | 5.7 | 77.5 | 184.3 | 340.8 | 529.7 | 960.7 |
| 3.3 to 4.9 | 8.0 | 88.7 | 211.6 | 389.7 | 612.5 | 796.1 |
| 4.9 to 6.6 | 9.3 | 83.4 | 195.4 | 365.2 | 547.7 | 574.9 |
| 6.6 to 8.2 | 8.7 | 71.3 | 176.6 | 323.8 | 503.0 | 453.2 |
| 8.2 to 9.9 | 7.2 | 57.0 | 137.0 | 251.4 | 386.4 | 314.8 |
| 9.9 to 11.5 | 6.2 | 48.1 | 118.1 | 214.4 | 335.2 | 246.0 |
| 11.5 to 13.1 | 4.7 | 35.9 | 90.3 | 167.9 | 253.2 | 167.5 |
| 13.1 to 14.8 | 4.7 | 34.5 | 84.0 | 154.8 | 241.6 | 149.0 |
| 14.8 to 16.4 | 3.5 | 28.3 | 70.1 | 128.3 | 203.4 | 114.6 |
| 16.4 to 18.1 | 4.1 | 32.3 | 80.2 | 146.4 | 232.8 | 123.4 |
| 18.1 to 19.7 | 3.4 | 25.2 | 63.7 | 118.3 | 182.6 | 93.8 |
| 19.7 to 21.4 | 1.9 | 16.5 | 40.4 | 74.3 | 118.4 | 55.0 |
| 21.4 to 23.0 | 2.0 | 13.7 | 37.7 | 69.8 | 102.6 | 47.3 |
| 23.0 to 24.6 | 0.9 | 4.4 | 12.1 | 21.0 | 34.1 | 15.6 |
| 24.6 to 26.3 | 0.9 | 5.9 | 16.8 | 29.4 | 46.0 | 18.6 |
| 26.3 to 27.9 | 1.1 | 8.1 | 22.0 | 40.5 | 58.8 | 25.7 |
| 27.9 to 29.6 | 1.8 | 11.6 | 32.2 | 57.9 | 90.0 | 35.7 |
| 29.6 to 31.2 | 0.8 | 5.7 | 15.0 | 26.3 | 40.5 | 15.5 |
| 31.2 to 32.8 | 0.0 | 0.2 | 0.5 | 1.7 | 1.8 | 0.8 |
| 37.8 to 39.4 | 0.1 | 1.2 | 2.7 | 4.7 | 7.1 | 2.8 |
| 39.4 to 41.1 | 0.1 | 1.7 | 4.2 | 7.4 | 10.9 | 4.2 |
| 41.1 to 42.7 | 0.4 | 2.0 | 5.9 | 10.6 | 16.4 | 5.3 |
| 44.3 to 46.0 | 0.5 | 2.3 | 6.8 | 12.5 | 17.2 | 6.2 |
| 46.0 to 47.6 | 0.3 | 1.3 | 3.7 | 6.9 | 10.3 | 3.5 |
| 47.6 to 49.3 | 0.6 | 2.3 | 7.5 | 13.4 | 19.8 | 6.8 |
| 49.3 to 50.9 | 0.9 | 3.7 | 11.9 | 22.1 | 31.3 | 11.0 |
| 50.9 to 52.6 | 0.6 | 2.3 | 7.3 | 12.6 | 18.6 | 6.5 |
| 52.6 to 54.2 | 0.6 | 2.6 | 7.9 | 15.1 | 20.6 | 7.1 |
| 54.2 to 55.8 | 0.7 | 2.9 | 9.0 | 16.7 | 22.6 | 7.9 |
| 55.8 to 57.5 | 0.4 | 1.8 | 5.5 | 9.8 | 13.7 | 4.7 |
| 57.5 to 59.1 | 0.2 | 0.7 | 2.0 | 4.0 | 5.3 | 1.8 |
| 59.1 to 60.8 | 0.2 | 1.0 | 3.4 | 5.6 | 8.9 | 2.6 |
| 60.8 to 62.4 | 0.7 | 2.5 | 8.1 | 14.9 | 20.2 | 6.4 |
| 62.4 to 64.1 | 0.3 | 1.2 | 3.4 | 6.3 | 8.3 | 2.7 |

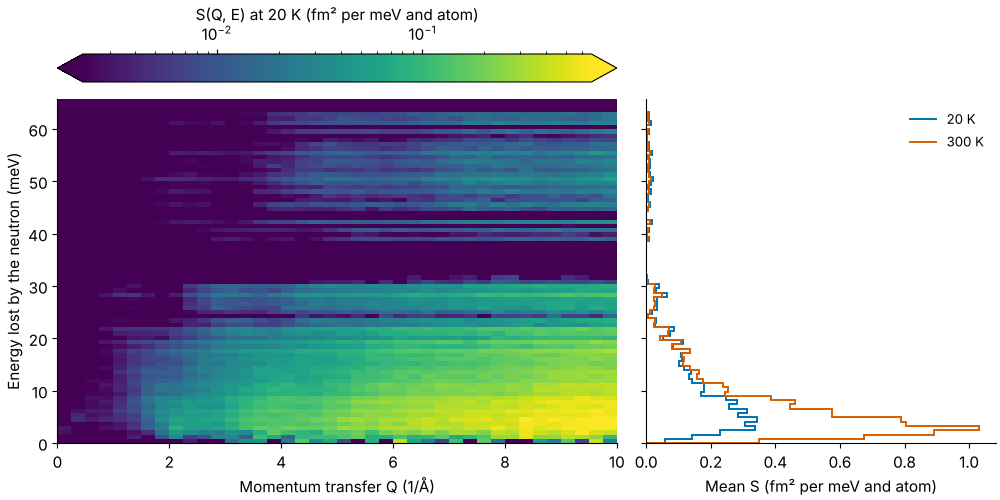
The coherent one-phonon scattering by a powder of S35 at 20 K (left, on a logarithmic scale), and its mean over Q from 2 to 10 1/Å at two temperatures (right). The speckle comes from sampling 100 vectors in each shell of Q.

These are the peaks of the mean spectrum at 20 K. A peak is a bin, 0.82 meV wide, that stands over three combined standard errors above the dip between it and any higher one. The search starts after the first bin that lies wholly above 0.1 THz, and at most the ten highest are listed.

| Energy (meV) | THz | S (fm² per meV and atom) | Standard error of S over ten batches of directions |
| --- | --- | --- | --- |
| 2.9 | 0.69 | 0.3369 | ±0.0075 |
| 4.5 | 1.09 | 0.3441 | ±0.0044 |
| 6.2 | 1.49 | 0.3110 | ±0.0066 |
| 7.8 | 1.89 | 0.2801 | ±0.0029 |
| 17.7 | 4.27 | 0.1371 | ±0.0019 |
| 19.3 | 4.67 | 0.1129 | ±0.0016 |
| 21.8 | 5.26 | 0.0862 | ±0.0010 |
| 23.4 | 5.66 | 0.0312 | ±0.0008 |
| 28.3 | 6.85 | 0.0642 | ±0.0012 |
| 30.0 | 7.25 | 0.0393 | ±0.0008 |

## Limits

As a test, six supercells were drawn from the harmonic phonons' own distribution of displacements, with zero-point motion. This is the rms force that the harmonic constants miss in them, as a share of the whole, at the first of 100, 300 and 600 K where it passes 40%. The test's supercell is smaller than the phonons', and has harmonic constants of its own. A large share need not shift an element's mean frequency much.

| T (K) | All atoms of S35 | Si | Ti | Se | Pb |
| --- | --- | --- | --- | --- | --- |
| 600 | 30% | 27% | 36% | 30% | 45% |

The bars cover the sampling alone. Incoherent scattering, absorption, scattering by several phonons and the modes' widths are left out, as is which Q and E an instrument can reach. For Pb in S35 45% of the rms force isn't harmonic at 600 K, so that element's motion is rough from there. No separate long-range electric term is added to the phonons, so the splitting of longitudinal from transverse optical modes is missing at Γ and rough near it.
